# Core-level photoemission: Li20Zr2Ti, polymorph F1

Li20Zr2Ti is treated as an alloy, with no charges.

A core electron's binding energy is the cost of taking it out, and has two parts. The first is the depth of its level in the ground state, which follows the electrostatic potential at the atom. The second is the energy that the other electrons gain as they screen the hole. The second's change between crystals can outweigh the first's, so both are calculated. What the hole adds to the depth is E(hole) − E(ground) + the level in that supercell + the images' correction, or in a metal less the Fermi level in place of that correction. Softer PAW files move the zero of all levels, so a supercell's level differs from that in the crystal's own cell.

The depths come from the crystal's own cell, in r²SCAN at a cutoff of 500 eV, on the structure that r²SCAN+rVV10 relaxed. They are repeated in LAK, a meta-GGA of another design, for an error bar. A level includes exchange and correlation, and feels the potential over its own shell, so its shifts differ from shell to shell, and from those of the electrostatic potential at the core. The holes are made one at a time in supercells, in the same functional at 450 eV with the atoms held, and with softer PAW files for the atoms that only screen. They are made on sites that are picked to differ in depth and in neighbours, and each other site takes the screening of the one that is most like it in both.

Every energy with a hole holds a constant of that atom's PAW file, so the sums below aren't binding energies, and only their differences between crystals or sites have meaning. Each crystal's energies are counted from its own valence top, or from its Fermi level if it has no gap. A spectrometer counts from the Fermi level, whose place in a gap depends on the sample, so a measurement would shift all of one insulator's lines together, and their spacings are the safer test. Spin–orbit partners, multiplets and satellites aren't calculated.

Ordering of polymorph F1: F1-1, P1, 23 atoms, standing for orderings with 100% of the polymorph's weight at 300 K. Taken as metals: Li20Zr2Ti, Li, Zr, Ti. Within 0.1 Å F1-1 has the symmetry Fmm2, so small splittings between sites which that makes alike may be left over from the relaxation.

For reference, Li, Zr and Ti are relaxed in the same way and put through the same calculation. They made up the lowest mixture of competing phases at 0 K in the learned potential of the structure search. DFT may favour another mixture, so a sample that split could hold other phases, with other spectra.

## Li20Zr2Ti, polymorph F1, ordering F1-1

Within 0.02 Å its space group is P1, and its cell of 23 atoms has these vectors in Å, which fix x, y and z: a₁ = (3.0816, 0.0007, -0.0018); a₂ = (0.0117, 3.0819, -0.0009); a₃ = (1.4902, 1.4772, 50.2133). Each atom's number in VASP's tables for this cell (a supercell has its own), its site and its fractional coordinates are:

```
  1 Li1   0.02687 0.62713 0.96030
  2 Li2   0.71805 0.31583 0.57115
  3 Li3   0.67992 0.27676 0.65756
  4 Li4   0.28224 0.89074 0.44110
  5 Li5   0.54121 0.15041 0.91875
  6 Li6   0.94300 0.54321 0.13862
  7 Li7   0.20295 0.80274 0.61428
  8 Li8   0.80347 0.40767 0.39776
  9 Li9   0.10686 0.70938 0.78812
 10 Li10  0.36323 0.95599 0.26833
 11 Li11  0.75037 0.36923 0.48450
 12 Li12  0.22675 0.83996 0.52799
 13 Li13  0.15443 0.75022 0.70156
 14 Li14  0.63304 0.22801 0.74503
 15 Li15  0.32302 0.92497 0.35470
 16 Li16  0.83805 0.43758 0.31182
 17 Li17  0.57621 0.18739 0.83173
 18 Li18  0.05404 0.66515 0.87583
 19 Li19  0.41380 0.01785 0.18084
 20 Li20  0.88756 0.48648 0.22426
 21 Ti1   0.98453 0.58459 0.04943
 22 Zr1   0.50309 0.10330 0.00932
 23 Zr2   0.46612 0.06621 0.08955
```

| Site | Atoms in the cell | Neighbours (within 1.2 times either atom's nearest, as they are or scaled by covalent radii, with no atom but hydrogen between; a cation among anions lists only those) |
| --- | --- | --- |
| Li1 | 1 | 8 Li at 3.00–3.08 Å; 4 Zr at 3.28–3.29 Å |
| Li2 | 1 | 12 Li at 3.05–3.10 Å |
| Li3 | 1 | 12 Li at 3.07–3.12 Å |
| Li4 | 1 | 12 Li at 3.06–3.10 Å |
| Li5 | 1 | 12 Li at 3.00–3.09 Å |
| Li6 | 1 | 8 Li at 3.02–3.08 Å; 4 Zr at 3.29–3.29 Å |
| Li7 | 1 | 12 Li at 3.06–3.10 Å |
| Li8 | 1 | 12 Li at 3.06–3.09 Å |
| Li9 | 1 | 12 Li at 3.06–3.11 Å |
| Li10 | 1 | 12 Li at 3.07–3.13 Å |
| Li11 | 1 | 12 Li at 3.06–3.11 Å |
| Li12 | 1 | 12 Li at 3.05–3.11 Å |
| Li13 | 1 | 12 Li at 3.08–3.12 Å |
| Li14 | 1 | 12 Li at 3.06–3.09 Å |
| Li15 | 1 | 12 Li at 3.05–3.09 Å |
| Li16 | 1 | 12 Li at 3.05–3.09 Å |
| Li17 | 1 | 12 Li at 3.07–3.11 Å |
| Li18 | 1 | 12 Li at 3.05–3.11 Å |
| Li19 | 1 | 12 Li at 3.02–3.11 Å |
| Li20 | 1 | 12 Li at 3.06–3.13 Å |
| Ti1 | 1 | 8 Zr at 2.96–2.97 Å; 4 Ti at 3.08 Å |
| Zr1 | 1 | 4 Ti at 2.96–2.97 Å; 4 Zr at 3.08 Å; 4 Li at 3.28–3.29 Å |
| Zr2 | 1 | 4 Ti at 2.96–2.97 Å; 4 Zr at 3.08 Å; 4 Li at 3.29–3.29 Å |

The ground state in r²SCAN, on a 11×11×1 mesh, where the Fermi level is at -0.1723 eV. Its core levels, by atom, are:

```
       N       E                     dE             d eps       ncg     rms          rms(c)
DAV:  26    -0.110644772598E+03   -0.97060E-07   -0.33311E-06  4880   0.130E-02
   1 F= -.11064477E+03 E0= -.11061287E+03  d E =-.638121E-01

the core state eigenenergies are
   1-  1s    -50.2201
   2-  1s    -50.7534
   3-  1s    -50.7793
   4-  1s    -50.7665
   5-  1s    -50.7388
   6-  1s    -50.2362
   7-  1s    -50.7585
   8-  1s    -50.7515
   9-  1s    -50.7643
  10-  1s    -50.7795
  11-  1s    -50.7714
  12-  1s    -50.7625
  13-  1s    -50.7781
  14-  1s    -50.7633
  15-  1s    -50.7482
  16-  1s    -50.7551
  17-  1s    -50.7848
  18-  1s    -50.7862
  19-  1s    -50.7640
  20-  1s    -50.7960
  21-  1s  -4908.5446  2s   -545.8011  2p   -453.6963
  22-  1s -17907.5349  2s  -2495.8309  2p  -2230.2654  3s   -413.4308  3p   -325.6275
       3d   -181.1952
  23-  1s -17907.5359  2s  -2495.8317  2p  -2230.2663  3s   -413.4316  3p   -325.6282
       3d   -181.1959
```

The ground state in LAK, on a 11×11×1 mesh, where the Fermi level is at -0.1523 eV. Its core levels, by atom, are:

```
       N       E                     dE             d eps       ncg     rms          rms(c)
DAV:  30    -0.214651028435E+02    0.77139E-06   -0.26859E-05  5232   0.185E-02
   1 F= -.21465103E+02 E0= -.21434516E+02  d E =-.611744E-01

the core state eigenenergies are
   1-  1s    -50.0220
   2-  1s    -50.5646
   3-  1s    -50.5915
   4-  1s    -50.5790
   5-  1s    -50.5390
   6-  1s    -50.0396
   7-  1s    -50.5695
   8-  1s    -50.5622
   9-  1s    -50.5757
  10-  1s    -50.5889
  11-  1s    -50.5828
  12-  1s    -50.5739
  13-  1s    -50.5887
  14-  1s    -50.5755
  15-  1s    -50.5609
  16-  1s    -50.5670
  17-  1s    -50.5935
  18-  1s    -50.6037
  19-  1s    -50.5665
  20-  1s    -50.6153
  21-  1s  -4916.7830  2s   -549.7367  2p   -457.9652
  22-  1s -17925.7627  2s  -2505.6905  2p  -2241.0838  3s   -418.0078  3p   -330.0305
       3d   -185.2605
  23-  1s -17925.7637  2s  -2505.6914  2p  -2241.0847  3s   -418.0086  3p   -330.0313
       3d   -185.2613
```

A level's depth is the Fermi level less its own energy:

| Site | Shell | Depth in r²SCAN (eV) | Depth in LAK (eV) |
| --- | --- | --- | --- |
| Li1 | 1s | 50.048 | 49.870 |
| Li2 | 1s | 50.581 | 50.412 |
| Li3 | 1s | 50.607 | 50.439 |
| Li4 | 1s | 50.594 | 50.427 |
| Li5 | 1s | 50.567 | 50.387 |
| Li6 | 1s | 50.064 | 49.887 |
| Li7 | 1s | 50.586 | 50.417 |
| Li8 | 1s | 50.579 | 50.410 |
| Li9 | 1s | 50.592 | 50.423 |
| Li10 | 1s | 50.607 | 50.437 |
| Li11 | 1s | 50.599 | 50.430 |
| Li12 | 1s | 50.590 | 50.422 |
| Li13 | 1s | 50.606 | 50.436 |
| Li14 | 1s | 50.591 | 50.423 |
| Li15 | 1s | 50.576 | 50.409 |
| Li16 | 1s | 50.583 | 50.415 |
| Li17 | 1s | 50.613 | 50.441 |
| Li18 | 1s | 50.614 | 50.451 |
| Li19 | 1s | 50.592 | 50.414 |
| Li20 | 1s | 50.624 | 50.463 |
| Ti1 | 2p | 453.524 | 457.813 |
| Zr1 | 3d | 181.023 | 185.108 |
| Zr2 | 3d | 181.024 | 185.109 |

Its holes are made in a supercell of 184 atoms, in which a hole's images lie at least 8.7 Å away. It has no gap, so the electron stays in the cell, at the Fermi level.

A hole in Li1's 1s shell, on a 4×4×1 mesh. The settings with the hole are below, and then the last cycles without it and with it.

```
ENCUT = 450
LREAL = Auto
NBANDS = 299
ISMEAR = 0
SIGMA = 0.1
METAGGA = R2SCAN
ICORELEVEL = 2
CLNT = 1
CLN = 1
CLL = 0
CLZ = 1
NELECT = 433.0

       N       E                     dE             d eps       ncg     rms          rms(c)
DAV:  44    -0.838690621841E+03    0.81988E-03   -0.66536E-04  5580   0.318E-02    0.141E-01
DAV:  45    -0.838690470356E+03    0.15148E-03   -0.17524E-04  4560   0.229E-02
   1 F= -.83869047E+03 E0= -.83845011E+03  d E =-.480713E+00
the core state eigenenergies are
   1-  1s    -48.6584

       N       E                     dE             d eps       ncg     rms          rms(c)
DAV:  16    -0.830924326549E+03    0.27809E-03   -0.16917E-03  5685   0.490E-02    0.378E-02
DAV:  17    -0.830924309137E+03    0.17413E-04   -0.35976E-04  4155   0.299E-02
   1 F= -.83092431E+03 E0= -.83068930E+03  d E =-.470016E+00
```

VASP's list of core levels for the supercell without the hole has it at -48.6584 eV, and that run has its Fermi level at 1.3964 eV. So the hole adds (-830.689) − (-838.450) + (-48.658) − (1.396) = -42.294 eV to the level's depth.

A hole in Li14's 1s shell, on a 4×4×1 mesh. The settings with the hole are below, and then the last cycles without it and with it.

```
ENCUT = 450
LREAL = Auto
NBANDS = 299
ISMEAR = 0
SIGMA = 0.1
METAGGA = R2SCAN
ICORELEVEL = 2
CLNT = 1
CLN = 1
CLL = 0
CLZ = 1
NELECT = 433.0

       N       E                     dE             d eps       ncg     rms          rms(c)
DAV:  51    -0.838689424412E+03    0.55506E-03   -0.86705E-04  6750   0.518E-02    0.146E-01
DAV:  52    -0.838689300474E+03    0.12394E-03   -0.32863E-04  4305   0.345E-02
   1 F= -.83868930E+03 E0= -.83844895E+03  d E =-.480693E+00
the core state eigenenergies are
   1-  1s    -49.1861

       N       E                     dE             d eps       ncg     rms          rms(c)
DAV:  14    -0.830428389216E+03    0.25461E-03   -0.20347E-03  6780   0.673E-02    0.654E-02
DAV:  15    -0.830428410058E+03   -0.20842E-04   -0.54027E-04  5745   0.362E-02
   1 F= -.83042841E+03 E0= -.83018711E+03  d E =-.482600E+00
```

VASP's list of core levels for the supercell without the hole has it at -49.1861 eV, and that run has its Fermi level at 1.3963 eV. So the hole adds (-830.187) − (-838.449) + (-49.186) − (1.396) = -42.321 eV to the level's depth.

A hole in Ti1's 2p shell, on a 4×4×1 mesh. The settings with the hole are below, and then the last cycles without it and with it.

```
ENCUT = 450
LREAL = Auto
NBANDS = 300
ISMEAR = 0
SIGMA = 0.1
NELECT = 435.0
METAGGA = R2SCAN
ICORELEVEL = 2
CLNT = 2
CLN = 2
CLL = 1
CLZ = 1

       N       E                     dE             d eps       ncg     rms          rms(c)
DAV:  79    -0.840907534583E+03    0.42800E-03   -0.74678E-04  6765   0.506E-02    0.112E-01
DAV:  80    -0.840907477545E+03    0.57038E-04   -0.16175E-04  4590   0.305E-02
   1 F= -.84090748E+03 E0= -.84066788E+03  d E =-.479185E+00
the core state eigenenergies are
 161-  1s  -4906.9097  2s   -544.1882  2p   -452.0807

       N       E                     dE             d eps       ncg     rms          rms(c)
DAV:  26    -0.108479649791E+04    0.15697E-02   -0.53600E-03  9630   0.156E-01    0.997E-02
DAV:  27    -0.108479667672E+04   -0.17882E-03   -0.85395E-04  8025   0.777E-02
   1 F= -.10847967E+04 E0= -.10845540E+04  d E =-.485308E+00
```

VASP's list of core levels for the supercell without the hole has it at -452.0807 eV, and that run has its Fermi level at 1.4186 eV. So the hole adds (-1084.554) − (-840.668) + (-452.081) − (1.419) = -697.385 eV to the level's depth.

A hole in Zr1's 3d shell, on a 4×4×1 mesh. The settings with the hole are below, and then the last cycles without it and with it.

```
ENCUT = 450
LREAL = Auto
NBANDS = 299
ISMEAR = 0
SIGMA = 0.1
METAGGA = R2SCAN
ICORELEVEL = 2
CLNT = 3
CLN = 3
CLL = 2
CLZ = 1
NELECT = 433.0

       N       E                     dE             d eps       ncg     rms          rms(c)
DAV:  25    -0.840448101132E+03   -0.48420E-03   -0.44287E-03  7425   0.829E-02    0.883E-02
DAV:  26    -0.840448079616E+03    0.21516E-04   -0.51381E-04  6165   0.441E-02
   1 F= -.84044808E+03 E0= -.84020770E+03  d E =-.480755E+00
the core state eigenenergies are
 169-  1s -17905.8883  2s  -2494.2036  2p  -2228.6354  3s   -411.8362  3p   -324.0332
       3d   -179.6003

       N       E                     dE             d eps       ncg     rms          rms(c)
DAV:  21    -0.101415703031E+04    0.52305E-03   -0.31006E-03  8415   0.110E-01    0.879E-02
DAV:  22    -0.101415697502E+04    0.55293E-04   -0.28286E-04  5175   0.372E-02
   1 F= -.10141570E+04 E0= -.10139169E+04  d E =-.480182E+00
```

VASP's list of core levels for the supercell without the hole has it at -179.6003 eV, and that run has its Fermi level at 1.4061 eV. So the hole adds (-1013.917) − (-840.208) + (-179.600) − (1.406) = -354.716 eV to the level's depth.

| Site | Depth (eV) | Hole taken from | What it adds (eV) | Sum (eV) |
| --- | --- | --- | --- | --- |
| Li1 | 50.048 | Li1 | -42.294 | 7.754 |
| Li2 | 50.581 | Li14 | -42.321 | 8.261 |
| Li3 | 50.607 | Li14 | -42.321 | 8.287 |
| Li4 | 50.594 | Li14 | -42.321 | 8.274 |
| Li5 | 50.567 | Li14 | -42.321 | 8.246 |
| Li6 | 50.064 | Li1 | -42.294 | 7.770 |
| Li7 | 50.586 | Li14 | -42.321 | 8.266 |
| Li8 | 50.579 | Li14 | -42.321 | 8.259 |
| Li9 | 50.592 | Li14 | -42.321 | 8.272 |
| Li10 | 50.607 | Li14 | -42.321 | 8.287 |
| Li11 | 50.599 | Li14 | -42.321 | 8.279 |
| Li12 | 50.590 | Li14 | -42.321 | 8.270 |
| Li13 | 50.606 | Li14 | -42.321 | 8.285 |
| Li14 | 50.591 | Li14 | -42.321 | 8.271 |
| Li15 | 50.576 | Li14 | -42.321 | 8.255 |
| Li16 | 50.583 | Li14 | -42.321 | 8.262 |
| Li17 | 50.613 | Li14 | -42.321 | 8.292 |
| Li18 | 50.614 | Li14 | -42.321 | 8.293 |
| Li19 | 50.592 | Li14 | -42.321 | 8.271 |
| Li20 | 50.624 | Li14 | -42.321 | 8.303 |
| Ti1 | 453.524 | Ti1 | -697.385 | -243.861 |
| Zr1 | 181.023 | Zr1 | -354.716 | -173.693 |
| Zr2 | 181.024 | Zr1 | -354.716 | -173.692 |

## Li, a competing phase

Within 0.02 Å its space group is R-3m, and its cell of 3 atoms has these vectors in Å, which fix x, y and z: a₁ = (-3.0804, 0.0000, 0.0000); a₂ = (1.5402, -2.6677, 0.0000); a₃ = (1.5402, 0.8892, 7.6060). Each atom's number in VASP's tables for this cell (a supercell has its own), its site and its fractional coordinates are:

```
  1 Li1   0.55598 0.77799 0.33398
  2 Li1   0.44402 0.22201 0.66602
  3 Li2   0.00000 0.00000 0.00000
```

| Site | Atoms in the cell | Neighbours (within 1.2 times either atom's nearest, as they are or scaled by covalent radii, with no atom but hydrogen between; a cation among anions lists only those) |
| --- | --- | --- |
| Li1 | 2 | 12 Li at 3.08–3.10 Å |
| Li2 | 1 | 12 Li at 3.08–3.10 Å |

The ground state in r²SCAN, on a 13×12×5 mesh, where the Fermi level is at -1.5346 eV. Its core levels, by atom, are:

```
       N       E                     dE             d eps       ncg     rms          rms(c)
DAV:   7    -0.703571728943E+01    0.10465E-07   -0.33636E-09  4588   0.231E-04
   1 F= -.70357173E+01 E0= -.70328005E+01  d E =-.583366E-02

the core state eigenenergies are
   1-  1s    -52.1097
   2-  1s    -52.1097
   3-  1s    -52.1180
```

The ground state in LAK, on a 13×12×5 mesh, where the Fermi level is at -1.5550 eV. Its core levels, by atom, are:

```
       N       E                     dE             d eps       ncg     rms          rms(c)
DAV:   8    -0.694896940378E+01   -0.55010E-06   -0.58136E-09  4604   0.345E-04
   1 F= -.69489694E+01 E0= -.69461467E+01  d E =-.564536E-02

the core state eigenenergies are
   1-  1s    -51.9551
   2-  1s    -51.9551
   3-  1s    -51.9639
```

A level's depth is the Fermi level less its own energy:

| Site | Shell | Depth in r²SCAN (eV) | Depth in LAK (eV) |
| --- | --- | --- | --- |
| Li1 | 1s | 50.575 | 50.400 |
| Li2 | 1s | 50.583 | 50.409 |

Its holes are made in a supercell of 27 atoms, in which a hole's images lie at least 8.9 Å away. It has no gap, so the electron stays in the cell, at the Fermi level.

A hole in Li1's 1s shell, on a 5×5×4 mesh. The settings with the hole are below, and then the last cycles without it and with it.

```
ENCUT = 450
LREAL = Auto
NBANDS = 26
ISMEAR = 0
SIGMA = 0.1
METAGGA = R2SCAN
ICORELEVEL = 2
CLNT = 1
CLN = 1
CLL = 0
CLZ = 1
NELECT = 28.0

       N       E                     dE             d eps       ncg     rms          rms(c)
DAV:   4    -0.632335594429E+02    0.45056E-04   -0.59332E-05  2385   0.412E-02    0.902E-03
DAV:   5    -0.632335674817E+02   -0.80388E-05   -0.13110E-05  1647   0.189E-02
   1 F= -.63233567E+02 E0= -.63201009E+02  d E =-.651164E-01
the core state eigenenergies are
   1-  1s    -50.2737

       N       E                     dE             d eps       ncg     rms          rms(c)
DAV:  11    -0.549822303551E+02   -0.17994E-03   -0.96858E-04  3024   0.116E-01    0.345E-02
DAV:  12    -0.549822508370E+02   -0.20482E-04   -0.16735E-04  3960   0.368E-02
   1 F= -.54982251E+02 E0= -.54947751E+02  d E =-.690000E-01
```

VASP's list of core levels for the supercell without the hole has it at -50.2737 eV, and that run has its Fermi level at 0.3089 eV. So the hole adds (-54.948) − (-63.201) + (-50.274) − (0.309) = -42.329 eV to the level's depth.

| Site | Depth (eV) | Hole taken from | What it adds (eV) | Sum (eV) |
| --- | --- | --- | --- | --- |
| Li1 | 50.575 | Li1 | -42.329 | 8.246 |
| Li2 | 50.583 | Li1 | -42.329 | 8.254 |

## Zr, a competing phase

Within 0.02 Å its space group is P63/mmc, and its cell of 2 atoms has these vectors in Å, which fix x, y and z: a₁ = (3.2416, 0.0000, 0.0000); a₂ = (-1.6208, 2.8073, 0.0000); a₃ = (0.0000, 0.0000, 5.1327). Each atom's number in VASP's tables for this cell (a supercell has its own), its site and its fractional coordinates are:

```
  1 Zr1   0.33333 0.66667 0.75000
  2 Zr1   0.66667 0.33333 0.25000
```

| Site | Atoms in the cell | Neighbours (within 1.2 times either atom's nearest, as they are or scaled by covalent radii, with no atom but hydrogen between; a cation among anions lists only those) |
| --- | --- | --- |
| Zr1 | 2 | 12 Zr at 3.18–3.24 Å |

The ground state in r²SCAN, on a 12×12×7 mesh, where the Fermi level is at 8.9225 eV. Its core levels, by atom, are:

```
       N       E                     dE             d eps       ncg     rms          rms(c)
DAV:   9    -0.490581069402E+02    0.28002E-06   -0.13877E-08  2031   0.162E-03
   1 F= -.49058107E+02 E0= -.49052808E+02  d E =-.105981E-01

the core state eigenenergies are
   1-  1s -17898.6777  2s  -2487.0106  2p  -2221.4425  3s   -404.6171  3p   -316.8142
       3d   -172.3840
   2-  1s -17898.6778  2s  -2487.0107  2p  -2221.4426  3s   -404.6172  3p   -316.8143
       3d   -172.3841
```

The ground state in LAK, on a 12×12×7 mesh, where the Fermi level is at 9.1739 eV. Its core levels, by atom, are:

```
       N       E                     dE             d eps       ncg     rms          rms(c)
DAV:   9     0.278605187382E+02   -0.38332E-06   -0.16202E-07  2045   0.364E-03
   1 F= 0.27860519E+02 E0= 0.27864697E+02  d E =-.835724E-02

the core state eigenenergies are
   1-  1s -17916.6785  2s  -2496.6487  2p  -2232.0397  3s   -408.9817  3p   -321.0054
       3d   -176.2372
   2-  1s -17916.6786  2s  -2496.6488  2p  -2232.0398  3s   -408.9818  3p   -321.0055
       3d   -176.2373
```

A level's depth is the Fermi level less its own energy:

| Site | Shell | Depth in r²SCAN (eV) | Depth in LAK (eV) |
| --- | --- | --- | --- |
| Zr1 | 3d | 181.307 | 185.411 |

Its holes are made in a supercell of 32 atoms, in which a hole's images lie at least 10.0 Å away. It has no gap, so the electron stays in the cell, at the Fermi level.

A hole in Zr1's 3d shell, on a 4×4×4 mesh. The settings with the hole are below, and then the last cycles without it and with it.

```
ENCUT = 450
LREAL = Auto
NBANDS = 207
ISMEAR = 0
SIGMA = 0.1
METAGGA = R2SCAN
ICORELEVEL = 2
CLNT = 1
CLN = 3
CLL = 2
CLZ = 1
NELECT = 385.0

       N       E                     dE             d eps       ncg     rms          rms(c)
DAV:   9    -0.729873310910E+03    0.11709E-04   -0.45818E-04  8432   0.597E-02    0.197E-02
DAV:  10    -0.729873316949E+03   -0.60385E-05   -0.72507E-05  5328   0.233E-02
   1 F= -.72987332E+03 E0= -.72981335E+03  d E =-.119939E+00
the core state eigenenergies are
   1-  1s -17898.4996  2s  -2486.8526  2p  -2221.2817  3s   -404.4915  3p   -316.6890
       3d   -172.2582

       N       E                     dE             d eps       ncg     rms          rms(c)
DAV:  11    -0.903260002203E+03   -0.63400E-04   -0.11480E-03  9360   0.809E-02    0.402E-02
DAV:  12    -0.903260013595E+03   -0.11392E-04   -0.20201E-04  5912   0.260E-02
   1 F= -.90326001E+03 E0= -.90318626E+03  d E =-.147506E+00
```

VASP's list of core levels for the supercell without the hole has it at -172.2582 eV, and that run has its Fermi level at 9.0179 eV. So the hole adds (-903.186) − (-729.813) + (-172.258) − (9.018) = -354.649 eV to the level's depth.

| Site | Depth (eV) | Hole taken from | What it adds (eV) | Sum (eV) |
| --- | --- | --- | --- | --- |
| Zr1 | 181.307 | Zr1 | -354.649 | -173.343 |

## Ti, a competing phase

Within 0.02 Å its space group is P63/mmc, and its cell of 2 atoms has these vectors in Å, which fix x, y and z: a₁ = (2.9342, 0.0000, 0.0000); a₂ = (-1.4671, 2.5411, 0.0000); a₃ = (0.0000, 0.0000, 4.6053). Each atom's number in VASP's tables for this cell (a supercell has its own), its site and its fractional coordinates are:

```
  1 Ti1   0.33333 0.66667 0.25000
  2 Ti1   0.66667 0.33333 0.75000
```

| Site | Atoms in the cell | Neighbours (within 1.2 times either atom's nearest, as they are or scaled by covalent radii, with no atom but hydrogen between; a cation among anions lists only those) |
| --- | --- | --- |
| Ti1 | 2 | 12 Ti at 2.86–2.93 Å |

The ground state in r²SCAN, on a 13×13×7 mesh, where the Fermi level is at 8.4944 eV. Its core levels, by atom, are:

```
       N       E                     dE             d eps       ncg     rms          rms(c)
DAV:   8    -0.302956967151E+02   -0.84373E-07   -0.29045E-07  2588   0.882E-03
   1 F= -.30295697E+02 E0= -.30291365E+02  d E =-.866332E-02

the core state eigenenergies are
   1-  1s  -4900.0136  2s   -537.2212  2p   -445.1205
   2-  1s  -4900.0137  2s   -537.2213  2p   -445.1206
```

The ground state in LAK, on a 13×13×7 mesh, where the Fermi level is at 8.7494 eV. Its core levels, by atom, are:

```
       N       E                     dE             d eps       ncg     rms          rms(c)
DAV:   9    -0.696949491454E+01   -0.47859E-07   -0.17179E-07  2428   0.812E-03
   1 F= -.69694949E+01 E0= -.69657547E+01  d E =-.748038E-02

the core state eigenenergies are
   1-  1s  -4908.0766  2s   -540.9861  2p   -449.2178
   2-  1s  -4908.0767  2s   -540.9862  2p   -449.2179
```

A level's depth is the Fermi level less its own energy:

| Site | Shell | Depth in r²SCAN (eV) | Depth in LAK (eV) |
| --- | --- | --- | --- |
| Ti1 | 2p | 453.615 | 457.967 |

Its holes are made in a supercell of 32 atoms, in which a hole's images lie at least 9.0 Å away. It has no gap, so the electron stays in the cell, at the Fermi level.

A hole in Ti1's 2p shell, on a 5×5×4 mesh. The settings with the hole are below, and then the last cycles without it and with it.

```
ENCUT = 450
LREAL = Auto
NBANDS = 176
ISMEAR = 0
SIGMA = 0.1
NELECT = 323.0
METAGGA = R2SCAN
ICORELEVEL = 2
CLNT = 1
CLN = 2
CLL = 1
CLZ = 1

       N       E                     dE             d eps       ncg     rms          rms(c)
DAV:  20    -0.415697107680E+03   -0.33400E-04   -0.40000E-04 20992   0.939E-02    0.239E-02
DAV:  21    -0.415697117571E+03   -0.98916E-05   -0.96093E-05 12792   0.415E-02
   1 F= -.41569712E+03 E0= -.41563030E+03  d E =-.133628E+00
the core state eigenenergies are
   1-  1s  -4902.3166  2s   -539.5498  2p   -447.4460

       N       E                     dE             d eps       ncg     rms          rms(c)
DAV:  15    -0.659553058452E+03    0.33168E-04   -0.62605E-04 20328   0.859E-02    0.545E-02
DAV:  16    -0.659553056786E+03    0.16657E-05   -0.16441E-04 13864   0.550E-02
   1 F= -.65955306E+03 E0= -.65947696E+03  d E =-.152198E+00
```

VASP's list of core levels for the supercell without the hole has it at -447.4460 eV, and that run has its Fermi level at 6.1495 eV. So the hole adds (-659.477) − (-415.630) + (-447.446) − (6.150) = -697.442 eV to the level's depth.

| Site | Depth (eV) | Hole taken from | What it adds (eV) | Sum (eV) |
| --- | --- | --- | --- | --- |
| Ti1 | 453.615 | Ti1 | -697.442 | -243.827 |

## Shifts

The mean of Li's sums in Li, weighted by atoms, is 8.248 eV. So Li1's line lies at 7.754 − (8.248) = -0.49 eV from it. The column without the hole is the same difference of the depths alone, and the error bar is how much that changes in LAK.

| Element | Reference | Mean of its sums (eV) |
| --- | --- | --- |
| Li | Li | 8.248 |
| Ti | Ti | -243.827 |
| Zr | Zr | -173.343 |

| Line | Phase | Site | Atoms | Reference | Shift (eV) | That shell's level, without the hole (eV) | Own hole |
| --- | --- | --- | --- | --- | --- | --- | --- |
| Li 1s | F1-1 | Li1 | 1 | Li | -0.49 ± <0.01 | -0.53 | yes |
| Li 1s | F1-1 | Li2 | 1 | Li | +0.01 ± 0.01 | +0.00 | no |
| Li 1s | F1-1 | Li3 | 1 | Li | +0.04 ± 0.01 | +0.03 | no |
| Li 1s | F1-1 | Li4 | 1 | Li | +0.03 ± 0.01 | +0.02 | no |
| Li 1s | F1-1 | Li5 | 1 | Li | +0.00 ± 0.01 | -0.01 | no |
| Li 1s | F1-1 | Li6 | 1 | Li | -0.48 ± <0.01 | -0.51 | no |
| Li 1s | F1-1 | Li7 | 1 | Li | +0.02 ± 0.01 | +0.01 | no |
| Li 1s | F1-1 | Li8 | 1 | Li | +0.01 ± 0.01 | +0.00 | no |
| Li 1s | F1-1 | Li9 | 1 | Li | +0.02 ± 0.01 | +0.01 | no |
| Li 1s | F1-1 | Li10 | 1 | Li | +0.04 ± <0.01 | +0.03 | no |
| Li 1s | F1-1 | Li11 | 1 | Li | +0.03 ± 0.01 | +0.02 | no |
| Li 1s | F1-1 | Li12 | 1 | Li | +0.02 ± 0.01 | +0.01 | no |
| Li 1s | F1-1 | Li13 | 1 | Li | +0.04 ± 0.01 | +0.03 | no |
| Li 1s | F1-1 | Li14 | 1 | Li | +0.02 ± 0.01 | +0.01 | yes |
| Li 1s | F1-1 | Li15 | 1 | Li | +0.01 ± 0.01 | +0.00 | no |
| Li 1s | F1-1 | Li16 | 1 | Li | +0.01 ± 0.01 | +0.01 | no |
| Li 1s | F1-1 | Li17 | 1 | Li | +0.04 ± <0.01 | +0.03 | no |
| Li 1s | F1-1 | Li18 | 1 | Li | +0.04 ± 0.01 | +0.04 | no |
| Li 1s | F1-1 | Li19 | 1 | Li | +0.02 ± <0.01 | +0.01 | no |
| Li 1s | F1-1 | Li20 | 1 | Li | +0.05 ± 0.01 | +0.05 | no |
| Li 1s | Li | Li1 | 2 | Li | +0.00 ± <0.01 | +0.00 | yes |
| Li 1s | Li | Li2 | 1 | Li | +0.01 ± <0.01 | +0.01 | no |
| Ti 2p | F1-1 | Ti1 | 1 | Ti | -0.03 ± 0.06 | -0.09 | yes |
| Zr 3d | F1-1 | Zr1 | 1 | Zr | -0.35 ± 0.02 | -0.28 | yes |
| Zr 3d | F1-1 | Zr2 | 1 | Zr | -0.35 ± 0.02 | -0.28 | no |

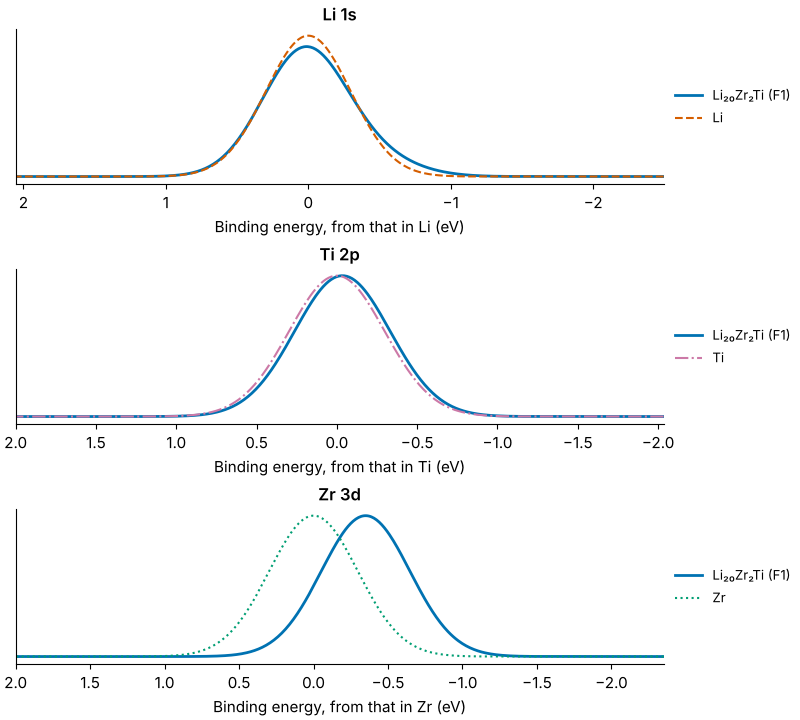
The core-level photoemission lines of Li20Zr2Ti (F1) and of its competing phases, with a core hole, in r²SCAN. Each crystal's energies are counted from its own valence top, or Fermi level if it has no gap, so unless both are metals, an offset between two crystals' lines includes the difference between those zeros. Each panel's zero is the mean line of the phase that its axis names. Lines are drawn 0.7 eV wide, without spin–orbit partners or satellites.

## Wall times

Each is the whole time from the start to the converged result. Like runs can differ several times over from one machine to another.

```
VASP, r²SCAN, core levels, Li20Zr2Ti (F1-1), 23 atoms, 500 eV, 11×11×1 k-points: 12.4 min on 16 virtual CPU cores (AMD EPYC)
VASP, LAK, core levels, Li20Zr2Ti (F1-1), 23 atoms, 500 eV, 11×11×1 k-points: 12.5 min on 16 virtual CPU cores (AMD EPYC)
VASP, r²SCAN, ground state, a hole in Li1's 1s and its K edge, Li20Zr2Ti (F1-1), 184 atoms, 450 eV, 4×4×1 k-points, then 2340 bands on 5×5×1: 127.8 min on 60 virtual CPU cores (AMD EPYC)
VASP, r²SCAN, ground state, a hole in Li14's 1s and its K edge, Li20Zr2Ti (F1-1), 184 atoms, 450 eV, 4×4×1 k-points, then 2340 bands on 5×5×1: 137.2 min on 60 virtual CPU cores (Intel(R) Xeon(R) Processor)
VASP, r²SCAN, ground state and a hole in Ti1's 2p, Li20Zr2Ti (F1-1), 184 atoms, 450 eV, 4×4×1 k-points: 129.4 min on 60 virtual CPU cores (AMD EPYC)
VASP, r²SCAN, ground state and a hole in Zr1's 3d, Li20Zr2Ti (F1-1), 184 atoms, 450 eV, 4×4×1 k-points: 56.0 min on 60 virtual CPU cores (AMD EPYC)
VASP, r²SCAN, core levels, Li, 3 atoms, 500 eV, 13×12×5 k-points: 0.37 min on 16 virtual CPU cores (AMD EPYC)
VASP, LAK, core levels, Li, 3 atoms, 500 eV, 13×12×5 k-points: 0.38 min on 16 virtual CPU cores (AMD EPYC)
VASP, r²SCAN, ground state, a hole in Li1's 1s and its K edge, Li, 27 atoms, 450 eV, 5×5×4 k-points, then 360 bands on 6×5×5: 20.5 min on 60 virtual CPU cores (AMD EPYC)
VASP, r²SCAN, core levels, Zr, 2 atoms, 500 eV, 12×12×7 k-points: 0.80 min on 16 virtual CPU cores (Intel(R) Xeon(R) Processor @ 2.80GHz)
VASP, LAK, core levels, Zr, 2 atoms, 500 eV, 12×12×7 k-points: 0.38 min on 16 virtual CPU cores (AMD EPYC)
VASP, r²SCAN, ground state and a hole in Zr1's 3d, Zr, 32 atoms, 450 eV, 4×4×4 k-points: 18.1 min on 16 virtual CPU cores (AMD EPYC)
VASP, r²SCAN, core levels, Ti, 2 atoms, 500 eV, 13×13×7 k-points: 0.30 min on 16 virtual CPU cores (AMD EPYC)
VASP, LAK, core levels, Ti, 2 atoms, 500 eV, 13×13×7 k-points: 0.22 min on 16 virtual CPU cores (AMD EPYC)
VASP, r²SCAN, ground state and a hole in Ti1's 2p, Ti, 32 atoms, 450 eV, 5×5×4 k-points: 37.6 min on 16 virtual CPU cores (AMD EPYC)
```
